# Raman spectra of a single crystal: LiPa2Cr6CuO24, polymorph S134

The nominal charges in LiPa2Cr6CuO24 are Li +1, Pa +5, Cr +6, Cu +1 and O -2.

The modes are from r²SCAN+rVV10, and the response to a field from r²SCAN, in our DFT code.

A single crystal shows a mode's Raman tensor entry by entry. With the laser polarised along i and the analyser along j, a line's area goes as the square of the entry ij, summed over a degenerate mode's partners, times (ν₀ − ν)⁴ (n + 1)/ν, as in a powder. The tensors are those calculated for the Raman spectrum, in the Cartesian axes of the relaxed cell, and are printed in its log.

The largest area is that of the mode at 941 cm⁻¹ (A) in the geometry zz, where the squared entry is 1782.2884 Å⁴/amu. With that as 100, at 532 nm and 300 K, the areas are:

| cm⁻¹ | Symmetry | xx | yy | zz | yz | xz | xy |
| --- | --- | --- | --- | --- | --- | --- | --- |
| 50.2 | A | 0.9 | 0.3 | 1.4 | 1.1 | 0.6 | 0.3 |
| 57.3 | A | 0.4 | 0.5 | 10.3 | 2.1 | 0.5 | 1.0 |
| 67.0 | A | 0.0 | 3.5 | 3.6 | 0.9 | 0.1 | 0.0 |
| 70.0 | A | 0.3 | 13.7 | 28.5 | 0.0 | 0.3 | 0.4 |
| 74.2 | A | 1.9 | 0.0 | 0.4 | 0.2 | 6.6 | 0.6 |
| 76.7 | A | 0.3 | 0.2 | 4.3 | 0.1 | 0.1 | 0.0 |
| 90.6 | A | 0.3 | 4.3 | 57.1 | 1.3 | 0.7 | 1.1 |
| 91.8 | A | 0.2 | 2.2 | 28.0 | 0.0 | 0.2 | 0.0 |
| 97.2 | A | 1.0 | 0.7 | 0.0 | 0.4 | 0.2 | 0.0 |
| 103.5 | A | 4.0 | 8.2 | 18.4 | 1.3 | 1.3 | 0.8 |
| 105.6 | A | 0.7 | 4.2 | 5.5 | 0.1 | 0.3 | 0.1 |
| 109.5 | A | 0.0 | 0.1 | 14.3 | 0.0 | 0.0 | 0.1 |
| 115.5 | A | 0.0 | 1.0 | 4.9 | 0.0 | 0.1 | 0.2 |
| 118.7 | A | 4.4 | 23.8 | 17.3 | 0.2 | 0.2 | 0.1 |
| 124.1 | A | 3.5 | 1.6 | 45.3 | 0.1 | 0.6 | 0.0 |
| 125.3 | A | 0.1 | 0.3 | 1.1 | 0.5 | 0.5 | 0.3 |
| 128.0 | A | 0.2 | 0.7 | 2.4 | 0.1 | 1.0 | 0.2 |
| 130.8 | A | 2.8 | 15.7 | 10.7 | 0.0 | 0.2 | 0.1 |
| 143.2 | A | 0.1 | 0.9 | 1.8 | 0.0 | 0.6 | 0.3 |
| 146.2 | A | 7.7 | 5.8 | 13.5 | 0.9 | 0.2 | 0.1 |
| 149.0 | A | 0.1 | 1.0 | 0.2 | 0.0 | 0.1 | 0.0 |
| 156.8 | A | 0.3 | 0.2 | 1.4 | 0.6 | 0.0 | 0.0 |
| 162.7 | A | 0.1 | 0.2 | 1.3 | 3.3 | 0.1 | 0.0 |
| 167.4 | A | 0.1 | 0.1 | 1.9 | 0.1 | 0.0 | 0.2 |
| 172.1 | A | 0.0 | 0.0 | 0.8 | 0.1 | 0.2 | 0.0 |
| 177.8 | A | 0.2 | 0.7 | 0.6 | 0.2 | 0.2 | 0.1 |
| 182.5 | A | 0.3 | 0.3 | 0.9 | 0.1 | 0.2 | 0.5 |
| 185.8 | A | 0.0 | 0.9 | 1.7 | 0.8 | 0.0 | 0.0 |
| 192.6 | A | 0.2 | 1.6 | 3.6 | 0.3 | 0.0 | 0.1 |
| 195.9 | A | 0.0 | 0.2 | 1.0 | 0.2 | 1.4 | 0.0 |
| 202.6 | A | 0.0 | 6.4 | 0.4 | 2.0 | 0.4 | 0.0 |
| 211.5 | A | 0.0 | 8.1 | 23.8 | 0.1 | 0.0 | 0.0 |
| 212.7 | A | 0.1 | 2.9 | 1.1 | 0.3 | 0.3 | 0.1 |
| 215.7 | A | 0.9 | 0.5 | 0.1 | 0.4 | 3.0 | 0.2 |
| 228.1 | A | 0.4 | 1.0 | 1.1 | 0.1 | 0.0 | 0.0 |
| 233.9 | A | 0.1 | 0.2 | 1.4 | 0.1 | 0.1 | 0.1 |
| 235.0 | A | 1.0 | 1.0 | 2.5 | 0.1 | 0.0 | 0.0 |
| 242.8 | A | 0.4 | 3.4 | 0.3 | 1.2 | 0.0 | 0.3 |
| 251.6 | A | 1.0 | 0.4 | 0.0 | 0.7 | 0.0 | 0.0 |
| 258.6 | A | 0.0 | 4.8 | 4.8 | 0.0 | 2.0 | 0.3 |
| 263.6 | A | 5.2 | 0.0 | 0.8 | 0.5 | 0.4 | 0.1 |
| 277.3 | A | 2.4 | 3.2 | 8.6 | 0.3 | 0.2 | 0.2 |
| 281.8 | A | 0.0 | 1.7 | 6.5 | 0.0 | 0.0 | 0.1 |
| 314.1 | A | 0.2 | 0.0 | 0.1 | 0.1 | 0.0 | 0.1 |
| 315.4 | A | 0.1 | 0.7 | 1.5 | 0.8 | 0.3 | 0.0 |
| 322.1 | A | 0.1 | 2.7 | 6.5 | 0.4 | 0.8 | 0.2 |
| 327.5 | A | 0.1 | 0.2 | 0.0 | 0.1 | 0.3 | 0.0 |
| 328.0 | A | 0.1 | 0.0 | 0.0 | 0.0 | 1.4 | 0.7 |
| 336.0 | A | 0.5 | 0.9 | 3.6 | 0.3 | 0.0 | 0.3 |
| 341.9 | A | 0.0 | 0.3 | 10.6 | 0.3 | 0.1 | 0.0 |
| 347.7 | A | 0.3 | 0.1 | 1.2 | 0.4 | 0.0 | 0.0 |
| 348.7 | A | 0.0 | 1.7 | 1.2 | 5.6 | 0.3 | 0.0 |
| 349.7 | A | 0.1 | 0.2 | 0.2 | 0.6 | 0.1 | 0.2 |
| 353.2 | A | 0.0 | 0.1 | 1.1 | 0.6 | 0.0 | 0.2 |
| 356.2 | A | 0.5 | 1.7 | 0.0 | 0.0 | 0.1 | 1.6 |
| 359.7 | A | 0.9 | 0.6 | 2.5 | 0.0 | 0.3 | 0.6 |
| 361.5 | A | 0.0 | 0.1 | 1.6 | 0.5 | 0.5 | 0.2 |
| 369.3 | A | 0.3 | 0.0 | 0.3 | 1.3 | 0.0 | 0.0 |
| 370.3 | A | 0.0 | 0.1 | 0.0 | 0.4 | 1.2 | 0.5 |
| 379.0 | A | 0.1 | 0.0 | 0.0 | 0.2 | 1.4 | 0.1 |
| 380.3 | A | 0.0 | 0.0 | 0.0 | 1.9 | 0.0 | 0.9 |
| 385.3 | A | 0.0 | 0.3 | 0.2 | 0.0 | 0.2 | 1.6 |
| 387.3 | A | 0.1 | 0.1 | 3.5 | 0.1 | 0.0 | 0.0 |
| 389.3 | A | 1.8 | 3.0 | 0.5 | 0.0 | 0.4 | 0.7 |
| 392.9 | A | 0.0 | 0.8 | 0.1 | 0.0 | 0.2 | 0.2 |
| 398.4 | A | 0.0 | 0.5 | 0.2 | 0.6 | 0.1 | 0.0 |
| 401.9 | A | 0.2 | 0.1 | 0.5 | 0.0 | 0.0 | 0.1 |
| 402.6 | A | 0.0 | 0.0 | 2.5 | 0.1 | 0.0 | 0.2 |
| 408.8 | A | 0.2 | 0.8 | 2.3 | 0.1 | 0.0 | 0.1 |
| 412.4 | A | 0.0 | 0.1 | 6.9 | 0.0 | 0.2 | 0.0 |
| 414.9 | A | 1.2 | 0.7 | 0.2 | 0.5 | 0.5 | 0.0 |
| 415.7 | A | 1.2 | 0.4 | 10.8 | 0.0 | 0.7 | 0.0 |
| 423.7 | A | 0.7 | 16.5 | 21.4 | 0.2 | 0.0 | 0.1 |
| 435.4 | A | 2.5 | 0.0 | 16.6 | 0.4 | 1.5 | 0.0 |
| 466.3 | A | 0.1 | 2.7 | 0.3 | 0.3 | 0.0 | 0.1 |
| 723.0 | A | 0.6 | 5.6 | 0.2 | 1.3 | 0.0 | 0.4 |
| 730.9 | A | 2.8 | 0.5 | 5.7 | 0.0 | 0.3 | 1.3 |
| 752.0 | A | 1.7 | 0.0 | 12.4 | 1.5 | 1.9 | 0.7 |
| 753.2 | A | 1.0 | 0.1 | 1.4 | 0.1 | 0.4 | 0.3 |
| 771.9 | A | 1.1 | 5.6 | 6.6 | 0.1 | 0.8 | 0.3 |
| 795.6 | A | 0.0 | 9.8 | 12.4 | 4.7 | 0.9 | 0.2 |
| 810.1 | A | 0.1 | 1.6 | 9.9 | 3.4 | 3.8 | 0.0 |
| 814.7 | A | 0.2 | 14.2 | 10.3 | 0.1 | 0.4 | 0.2 |
| 829.4 | A | 0.2 | 0.0 | 0.1 | 0.0 | 0.3 | 0.1 |
| 838.0 | A | 8.6 | 2.7 | 1.9 | 0.0 | 0.2 | 0.2 |
| 854.3 | A | 0.8 | 1.0 | 33.1 | 0.8 | 1.0 | 0.5 |
| 883.9 | A | 0.0 | 5.9 | 16.8 | 0.8 | 0.4 | 0.0 |
| 889.0 | A | 2.6 | 35.4 | 5.8 | 0.3 | 0.0 | 0.1 |
| 908.3 | A | 5.8 | 13.5 | 1.6 | 0.1 | 0.2 | 0.2 |
| 918.3 | A | 12.7 | 2.5 | 17.0 | 0.0 | 0.4 | 0.4 |
| 927.7 | A | 0.1 | 14.0 | 1.2 | 0.8 | 0.5 | 0.2 |
| 940.7 | A | 8.3 | 14.1 | 100.0 | 1.1 | 0.5 | 0.2 |
| 954.8 | A | 15.0 | 0.8 | 1.9 | 1.3 | 0.2 | 1.9 |
| 966.3 | A | 4.0 | 0.3 | 6.3 | 3.1 | 0.8 | 0.1 |
| 978.5 | A | 3.2 | 0.2 | 18.7 | 0.2 | 0.1 | 0.0 |
| 997.8 | A | 0.4 | 1.0 | 17.5 | 0.1 | 0.1 | 0.1 |
| 1011.8 | A | 0.2 | 0.6 | 4.9 | 0.0 | 0.0 | 0.0 |
| 1018.3 | A | 0.1 | 0.0 | 0.2 | 3.1 | 0.1 | 0.0 |
| 1039.3 | A | 4.8 | 16.1 | 31.1 | 0.1 | 0.0 | 0.3 |

The polar modes' values are for transverse waves, and a geometry that makes a longitudinal or an oblique wave would shift them.

The Raman tensors are static ones, which hold for a laser well below the crystal's electronic transitions. On its k-mesh, r²SCAN+rVV10 gives a gap of 0.70 eV and a smallest direct gap of 0.78 eV. The r²SCAN run for the field gives a gap of 0.70 eV on its own mesh. HSE06 gives 1.39 eV, on the mesh of its run in a field. The laser's 2.33 eV is above every gap calculated here, so the crystal is likely to absorb the light and scatter it resonantly.

These gaps are only a guide to where absorption starts, since semilocal functionals tend to make gaps too small, a k-mesh can miss the band edges, and excitons are left out. The modes' frequencies and symmetries don't depend on the laser, but the strengths are those of scattering far from resonance, and a spectrum measured with this laser may have different ones.

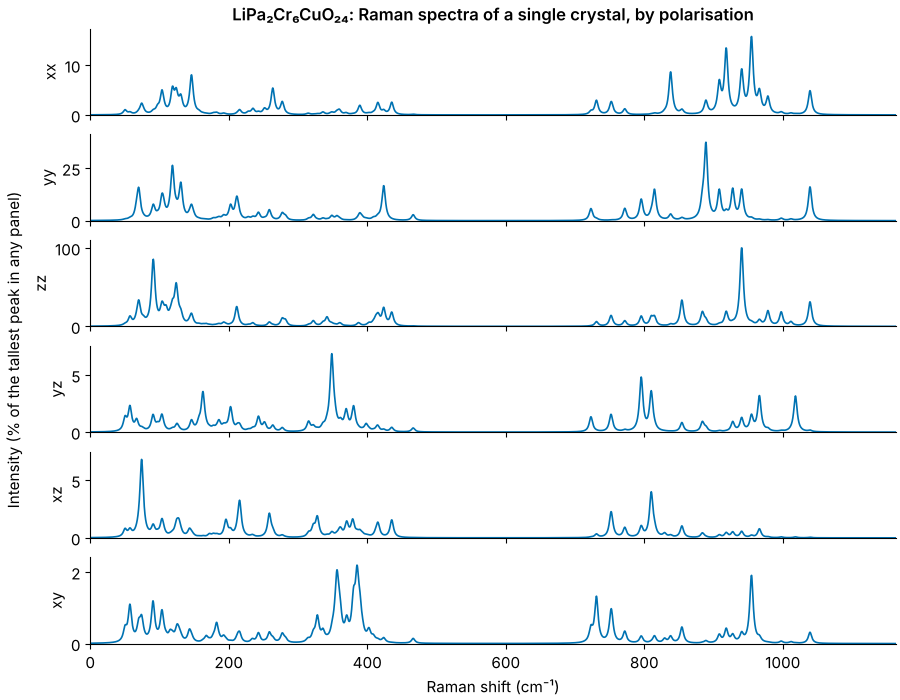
The Raman spectra of a single crystal of polymorph S134 of LiPa2Cr6CuO24 at 532 nm and 300 K, with resonance left out. Each panel's two letters are the Cartesian axes along which the incoming and the scattered light are polarised, and each has its own scale. Lines are drawn 6 cm⁻¹ wide.
